# Growing a film: the amorphous limit and substrates: Cs3K4Hg9Au2Cl27, polymorph F1

The nominal charges in Cs3K4Hg9Au2Cl27 are Cs +1, K +1, Hg +2, Au +1 and Cl -1.

Five copies of S1, of 135 atoms each, were melted in the learned potential at 1600 K, which is superheated and no melting point, and held there for 8 ps. Each liquid was relaxed as it stood, and also cooled from 1200 to 320 K at 27.5 K/ps and then relaxed.

To melt it, the crystal was expanded and heated in steps. The slowest element's mean square displacement in each step, as the median of the five, and then in each held liquid over its second half:
```
1200 K  2.98 Å²
1600 K  7.82 Å²
in the liquids: 13.9 8.7 10.7 13.6 10.1 Å²
```

Energies in meV/atom at 0 K. Strongest Bragg peak (S1 has 0.73; above 0.5 not counted as a glass). Share of the nominal anions bonded to another one.
```
melt  quench   E - E(S1)  V/V(S1)  Bragg peak  paired anions
   1  at once      +38.1     1.03        0.15           0.00
   2  at once      +47.2     1.05        0.14           0.00
   3  at once      +45.3     1.05        0.13           0.00
   4  at once      +36.4     1.06        0.11           0.00
   5  at once      +44.9     1.07        0.12           0.00
   1  cooled       +33.8     1.04        0.15           0.00
   2  cooled       +32.3     1.05        0.12           0.00
   3  cooled       +34.1     1.06        0.11           0.00
   4  cooled       +29.5     1.06        0.17           0.00
   5  cooled       +31.7     1.06        0.13           0.00
at once: 5 glasses, lowest +36.4, mean +42.4, standard deviation 4.8
cooled: 5 glasses, lowest +29.5, mean +32.3, standard deviation 1.8
```

The samples are small and were cooled in picoseconds, so a real amorphous film would lie lower, and the limit is an upper bound. The standard deviation is between melts, and leaves out the error of the potential. Only lattices were compared, with nothing calculated of the interface or of reactions at it. Matches in large cells often arise by chance.

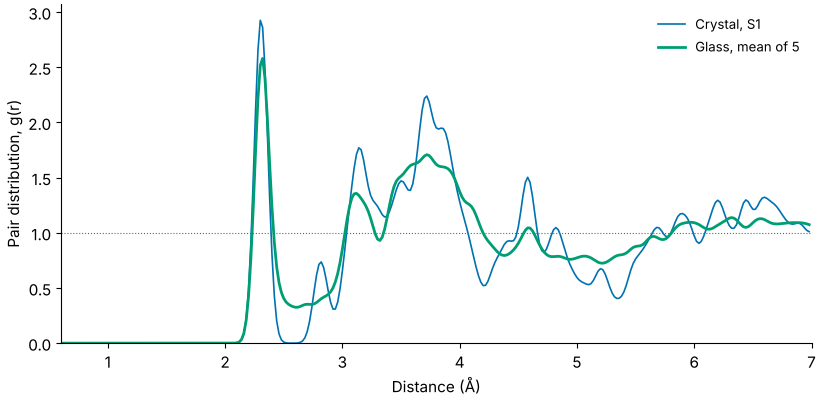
The pair distribution of all atoms in S1 and in the cooled glasses, broadened by 0.05 Å.

Each close polymorph's matches follow. Planes are indexed in the conventional cell on the first line, and a positive strain stretches the film.

```
F1: P1, a b c 9.210 9.327 15.559, angles 101.5 97.2 92.1, from DFT, at this ordering's positions with shared sites taken as one
substrate  face        film plane  cells, film:substrate  area (Å²)  film's strains (%)
KBr        (0 0 1)     (0 0 1)                       1:4       85.5  +1.75 -2.15
CdTe       (0 0 1)     (0 0 1)                       1:4       85.1  +1.54 -2.35
InP        (0 0 1)     (0 0 1)                       1:5       86.6  +2.44 -1.48
Cu         (1 1 1)     (0 0 1)                      1:15       82.4  -1.43 -2.67
MgF2       (0 0 1)     (0 0 1)                       1:4       84.5  +1.15 -2.72
TiO2       (0 0 1)     (0 0 1)                       1:4       84.0  +0.88 -2.99
substrates that match: 6 of 29
```

```
S17: P-1, a b c 9.174 9.207 15.868, angles 98.5 101.5 92.9, from DFT
substrate  face        film plane  cells, film:substrate  area (Å²)  film's strains (%)
Cu         (1 1 1)     (0 0 1)                      1:15       82.4  -0.53 -1.85
MgF2       (0 0 1)     (0 0 1)                       1:4       84.5  +2.67 -2.48
TiO2       (0 0 1)     (0 0 1)                       1:4       84.0  +2.39 -2.74
substrates that match: 3 of 29
```

```
S2: P1, a b c 9.261 9.395 15.489, angles 101.3 97.4 93.9, from DFT
substrates that match: 0 of 29
```

```
S5: P1, a b c 9.245 9.381 15.536, angles 101.2 97.1 94.1, from DFT
substrates that match: 0 of 29
```

```
S7: P1, a b c 9.231 9.351 15.609, angles 100.8 97.3 94.2, from DFT
substrates that match: 0 of 29
```

```
S21: P1, a b c 9.220 9.296 15.746, angles 100.9 98.4 94.7, from DFT
substrates that match: 0 of 29
```

```
S10: P1, a b c 9.208 9.422 15.519, angles 101.1 97.0 93.6, from DFT
substrates that match: 0 of 29
```

```
S13: P1, a b c 9.293 9.431 15.599, angles 102.7 97.2 94.3, from DFT
substrates that match: 0 of 29
```

```
S12: P1, a b c 9.246 9.421 15.468, angles 100.3 97.9 94.7, from DFT
substrates that match: 0 of 29
```

```
S69: P1, a b c 9.277 9.331 15.795, angles 102.2 97.9 95.2, from DFT
substrates that match: 0 of 29
```

Those substrates' conventional cells, in Å, as relaxed in r²SCAN+rVV10:
```
KBr      Fm-3m     6.537 6.537 6.537
CdTe     F-43m     6.523 6.523 6.523
InP      F-43m     5.887 5.887 5.887
Cu       Fm-3m     3.561 3.561 3.561
MgF2     P4_2/mnm  4.595 4.595 3.030
TiO2     P4_2/mnm  4.583 4.583 2.951
```
